# The electronic structure of Si4SnPbO12, state by state (part 1 of 2)

The nominal charges in Si4SnPbO12 are Si +4, Sn +4, Pb +4 and O -2. A search with a learned interatomic potential found its low states, of which a few were chosen to stand for the rest. The states were relaxed in DFT (VASP 6.6.1, r²SCAN+rVV10, PAW, a cutoff of 600 eV, no spin-orbit coupling and no U), keeping their symmetry. They were picked by the potential's energies, as the lowest states of the close polymorphs and of some unlike ones, with samples of the orderings, so some low states are left out. The relaxations used a coarser k-mesh than the final energies and bands. A structure is given by its space group, its conventional cell in Å and degrees, and one atom of each site, with its Wyckoff position and fractional coordinates. Wave vectors and meshes refer to the primitive cell that was calculated, which isn't always the one printed. An atom's neighbours are those within 1.2 times the distance of its nearest, with each distance scaled by the two atoms' covalent radii, and any within the sum of those radii.

F1-1, one ordering of polymorph F1, has 18 atoms in the cell that was calculated.
Its relaxation, from the learned potential's structure, with the volume in Å³/atom, the pressure in GPa, the largest force in eV/Å and the energy in meV/atom above the last step's:
9.158 +4.93 0.317 +3.88
9.340 +0.17 0.015 +0.01
9.348 0.00 0.001 0.00
Relaxed:
P-31m; a 4.675, b 4.675, c 8.890, α 90.0, β 90.0, γ 120.0
Si 4h 0.667 0.333 0.755
Sn 1a 0.000 0.000 0.000
Pb 1b 0.000 0.000 0.500
O 6k 0.361 0.361 0.863
O 6k 0.625 0.000 0.354
Si has 6 O at 1.76–1.78 Å; Sn has 6 O at 2.08 Å; Pb has 6 O at 2.18 Å.
By those neighbours, the Si polyhedra share edges with one another and form sheets; no two Sn share an anion; no two Pb share an anion. All the bonds between cations and anions together form a three-dimensional network.

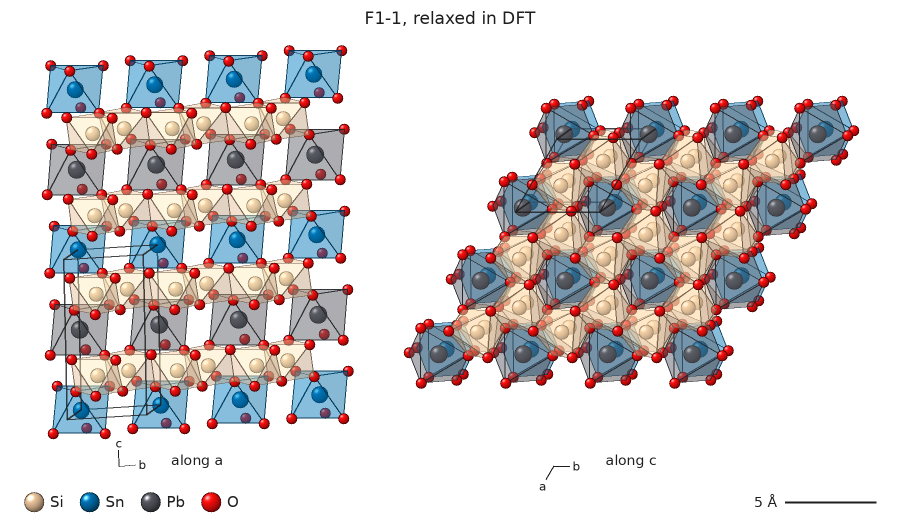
F1-1, relaxed in DFT, seen along a (left) and along c (right), with its conventional cell outlined. Polyhedra are drawn round Si, Sn and Pb.

Volume 9.35 Å³/atom. Energy 0.0 meV/atom above DFT's lowest, where the learned potential had 0.0 above its own lowest of these.
On the final k-mesh, 6×6×3, the largest force is 0.004 eV/Å.
The gap is 2.27 eV, and the smallest direct one 2.42 eV.
The valence top lies at 0.5 of the way from Γ to M, and is 99% O p. Its inverse masses along x, y and z are 0.22, 0.10 and 1.20 per electron mass.
The conduction bottom lies at Γ, and is 40% Pb s, 28% O p, 17% O s, 8% Si s and 5% Sn s. Its inverse masses along x, y and z are 2.19, 2.19 and 2.97 per electron mass.
The relaxation and the bands in r²SCAN+rVV10 took 414 s on 16 CPU cores (Intel(R) Xeon(R) Processor).
In our DFT code, on that code's own k-mesh, r²SCAN without rVV10 gives a gap of 2.29 eV and the hybrid with 24.6% exact exchange 4.48 eV. That share is 1/ε∞, with ε∞ = 4.07 from r²SCAN's linear response for this state. Adding the shift gives 4.47 eV.
The bands nearest the valence top, in eV from it:
Γ: -0.86 -0.66 -0.66 -0.65 -0.65 -0.24 -0.24 -0.15 2.28 5.23 8.23 8.91 9.44 9.44 10.11 10.32
M: -1.18 -1.13 -0.81 -0.72 -0.68 -0.42 -0.30 0.00 3.08 5.58 8.42 8.82 9.39 9.90 10.11 10.56
K: -1.09 -1.09 -0.84 -0.66 -0.66 -0.37 -0.28 -0.28 2.93 5.53 8.80 8.80 9.12 9.12 9.73 10.73
A: -0.81 -0.81 -0.69 -0.69 -0.47 -0.47 -0.42 -0.42 2.84 4.92 8.45 8.48 9.77 9.77 10.50 10.50
L: -1.44 -1.28 -1.24 -1.16 -0.27 -0.24 -0.22 -0.18 2.97 5.42 8.64 8.84 9.08 9.78 10.25 10.76
H: -1.10 -1.10 -1.01 -0.67 -0.67 -0.23 -0.22 -0.22 2.63 5.71 8.71 8.71 9.10 9.10 9.85 10.47
H_2: -1.10 -1.10 -1.01 -0.67 -0.67 -0.23 -0.22 -0.22 2.63 5.71 8.71 8.71 9.10 9.10 9.85 10.47
0.1 of the way from Γ to M: -0.91 -0.74 -0.71 -0.64 -0.61 -0.24 -0.24 -0.13 2.33 5.23 8.28 8.96 9.43 9.45 10.13 10.30
0.2 of the way from Γ to M: -1.06 -0.90 -0.77 -0.65 -0.58 -0.25 -0.24 -0.08 2.46 5.24 8.43 9.10 9.38 9.46 10.20 10.24
0.3 of the way from Γ to M: -1.25 -1.13 -0.83 -0.68 -0.56 -0.27 -0.25 -0.04 2.62 5.25 8.64 9.28 9.35 9.48 10.14 10.31
0.4 of the way from Γ to M: -1.35 -1.32 -0.90 -0.72 -0.54 -0.30 -0.26 -0.01 2.79 5.28 8.89 9.17 9.47 9.61 10.04 10.44
0.5 of the way from Γ to M: -1.44 -1.26 -0.96 -0.77 -0.52 -0.34 -0.27 0.00 2.93 5.32 9.03 9.16 9.41 9.90 9.98 10.33
0.6 of the way from Γ to M: -1.41 -1.30 -0.96 -0.82 -0.48 -0.40 -0.28 0.00 3.02 5.37 8.86 9.27 9.40 9.96 9.99 10.38
0.7 of the way from Γ to M: -1.42 -1.21 -0.96 -0.83 -0.47 -0.45 -0.29 -0.01 3.07 5.44 8.69 9.11 9.59 9.80 10.03 10.63
0.8 of the way from Γ to M: -1.37 -1.02 -1.02 -0.78 -0.55 -0.42 -0.30 -0.01 3.09 5.51 8.55 8.96 9.55 9.80 10.07 10.59
0.9 of the way from Γ to M: -1.24 -1.09 -0.88 -0.74 -0.63 -0.42 -0.30 0.00 3.08 5.56 8.45 8.86 9.44 9.88 10.10 10.57
0.1 of the way from M to K: -1.18 -1.11 -0.82 -0.72 -0.68 -0.42 -0.31 0.00 3.08 5.58 8.43 8.82 9.39 9.90 10.07 10.56
0.2 of the way from M to K: -1.18 -1.08 -0.82 -0.72 -0.68 -0.43 -0.31 -0.01 3.07 5.57 8.45 8.81 9.38 9.89 9.97 10.58
0.3 of the way from M to K: -1.18 -1.03 -0.84 -0.71 -0.67 -0.43 -0.31 -0.03 3.05 5.57 8.48 8.80 9.37 9.85 9.87 10.60
0.4 of the way from M to K: -1.18 -0.98 -0.85 -0.71 -0.66 -0.43 -0.32 -0.05 3.03 5.56 8.53 8.79 9.34 9.70 9.85 10.63
0.5 of the way from M to K: -1.19 -0.93 -0.88 -0.71 -0.65 -0.43 -0.33 -0.08 3.01 5.55 8.58 8.78 9.31 9.56 9.82 10.66
0.6 of the way from M to K: -1.20 -0.91 -0.88 -0.70 -0.64 -0.42 -0.34 -0.12 2.98 5.54 8.64 8.77 9.26 9.42 9.80 10.68
0.7 of the way from M to K: -1.21 -0.94 -0.86 -0.70 -0.64 -0.40 -0.35 -0.15 2.96 5.53 8.70 8.78 9.21 9.30 9.77 10.71
0.8 of the way from M to K: -1.23 -0.99 -0.84 -0.69 -0.64 -0.37 -0.35 -0.20 2.94 5.53 8.76 8.78 9.17 9.21 9.75 10.72
0.9 of the way from M to K: -1.16 -1.04 -0.84 -0.68 -0.64 -0.37 -0.32 -0.24 2.93 5.53 8.79 8.79 9.13 9.14 9.74 10.73
0.1 of the way from K to Γ: -1.20 -1.04 -0.83 -0.71 -0.61 -0.36 -0.35 -0.20 2.94 5.52 8.77 8.80 9.16 9.20 9.74 10.72
0.2 of the way from K to Γ: -1.24 -1.08 -0.84 -0.76 -0.55 -0.40 -0.35 -0.14 2.98 5.50 8.78 8.81 9.26 9.39 9.75 10.68
0.3 of the way from K to Γ: -1.21 -1.19 -0.92 -0.80 -0.48 -0.42 -0.33 -0.08 3.02 5.46 8.87 8.87 9.40 9.64 9.70 10.62
0.4 of the way from K to Γ: -1.35 -1.13 -1.01 -0.84 -0.45 -0.40 -0.31 -0.03 3.04 5.41 8.95 9.03 9.56 9.57 9.92 10.44
0.5 of the way from K to Γ: -1.46 -1.11 -1.03 -0.88 -0.45 -0.35 -0.29 -0.01 2.99 5.34 9.06 9.21 9.34 9.75 10.15 10.18
0.6 of the way from K to Γ: -1.32 -1.23 -0.93 -0.89 -0.46 -0.30 -0.27 0.00 2.88 5.29 9.05 9.17 9.37 9.80 9.92 10.40
0.7 of the way from K to Γ: -1.26 -1.17 -0.84 -0.84 -0.49 -0.27 -0.26 -0.02 2.71 5.26 8.75 9.28 9.41 9.50 10.07 10.36
0.8 of the way from K to Γ: -1.03 -0.98 -0.76 -0.75 -0.53 -0.25 -0.25 -0.07 2.51 5.24 8.48 9.16 9.36 9.46 10.21 10.23
0.9 of the way from K to Γ: -0.91 -0.77 -0.70 -0.66 -0.59 -0.24 -0.24 -0.12 2.34 5.23 8.30 8.98 9.42 9.45 10.14 10.29
0.1 of the way from Γ to A: -0.86 -0.67 -0.66 -0.65 -0.65 -0.24 -0.24 -0.16 2.29 5.22 8.24 8.90 9.45 9.45 10.12 10.34
0.2 of the way from Γ to A: -0.86 -0.67 -0.67 -0.64 -0.64 -0.25 -0.25 -0.20 2.33 5.20 8.24 8.88 9.47 9.47 10.14 10.37
0.3 of the way from Γ to A: -0.85 -0.67 -0.67 -0.63 -0.63 -0.27 -0.26 -0.26 2.40 5.17 8.25 8.84 9.50 9.50 10.19 10.43
0.4 of the way from Γ to A: -0.84 -0.67 -0.67 -0.61 -0.61 -0.35 -0.27 -0.27 2.47 5.13 8.27 8.79 9.54 9.54 10.25 10.51
0.5 of the way from Γ to A: -0.84 -0.68 -0.68 -0.60 -0.60 -0.44 -0.29 -0.29 2.56 5.09 8.29 8.74 9.58 9.58 10.33 10.59
0.6 of the way from Γ to A: -0.83 -0.68 -0.68 -0.57 -0.57 -0.55 -0.31 -0.31 2.65 5.04 8.32 8.68 9.63 9.63 10.42 10.64
0.7 of the way from Γ to A: -0.82 -0.68 -0.68 -0.66 -0.55 -0.55 -0.34 -0.34 2.73 4.99 8.35 8.62 9.69 9.69 10.53 10.59
0.8 of the way from Γ to A: -0.82 -0.77 -0.69 -0.69 -0.52 -0.52 -0.37 -0.37 2.79 4.96 8.38 8.57 9.73 9.73 10.54 10.54
0.9 of the way from Γ to A: -0.81 -0.81 -0.69 -0.69 -0.49 -0.49 -0.40 -0.40 2.83 4.93 8.42 8.52 9.76 9.76 10.51 10.51
0.1 of the way from A to L: -0.88 -0.86 -0.71 -0.68 -0.53 -0.52 -0.36 -0.36 2.86 4.95 8.49 8.52 9.73 9.73 10.46 10.50
0.2 of the way from A to L: -0.98 -0.95 -0.74 -0.67 -0.61 -0.56 -0.29 -0.28 2.91 5.03 8.60 8.64 9.62 9.64 10.38 10.48
0.3 of the way from A to L: -1.01 -0.99 -0.77 -0.68 -0.65 -0.58 -0.25 -0.23 2.98 5.15 8.75 8.79 9.50 9.55 10.28 10.43
0.4 of the way from A to L: -1.10 -1.05 -0.81 -0.70 -0.62 -0.56 -0.22 -0.19 3.04 5.26 8.89 8.91 9.42 9.56 10.15 10.35
0.5 of the way from A to L: -1.19 -1.15 -0.89 -0.77 -0.55 -0.50 -0.20 -0.17 3.07 5.36 8.92 8.93 9.48 9.67 10.02 10.25
0.6 of the way from A to L: -1.28 -1.26 -0.97 -0.85 -0.46 -0.44 -0.20 -0.16 3.07 5.42 8.86 8.89 9.64 9.65 10.09 10.14
0.7 of the way from A to L: -1.31 -1.29 -1.05 -0.94 -0.38 -0.38 -0.20 -0.16 3.05 5.44 8.78 8.85 9.46 9.77 10.09 10.31
0.8 of the way from A to L: -1.36 -1.32 -1.12 -1.02 -0.33 -0.31 -0.21 -0.17 3.02 5.44 8.71 8.83 9.28 9.80 10.14 10.54
0.9 of the way from A to L: -1.43 -1.32 -1.18 -1.11 -0.28 -0.26 -0.22 -0.17 2.98 5.43 8.66 8.84 9.13 9.78 10.21 10.70
0.1 of the way from L to H: -1.44 -1.28 -1.23 -1.15 -0.28 -0.24 -0.22 -0.18 2.96 5.43 8.64 8.85 9.07 9.76 10.24 10.75
0.2 of the way from L to H: -1.38 -1.28 -1.21 -1.14 -0.30 -0.23 -0.22 -0.18 2.94 5.45 8.65 8.86 9.05 9.70 10.21 10.72
0.3 of the way from L to H: -1.31 -1.29 -1.17 -1.11 -0.33 -0.23 -0.22 -0.18 2.90 5.49 8.66 8.88 9.01 9.62 10.16 10.67
0.4 of the way from L to H: -1.29 -1.24 -1.12 -1.07 -0.36 -0.23 -0.22 -0.19 2.85 5.53 8.66 8.90 8.96 9.53 10.11 10.62
0.5 of the way from L to H: -1.28 -1.18 -1.08 -1.02 -0.40 -0.23 -0.22 -0.20 2.80 5.58 8.67 8.91 8.94 9.42 10.06 10.56
0.6 of the way from L to H: -1.25 -1.13 -1.05 -0.95 -0.45 -0.23 -0.22 -0.20 2.75 5.62 8.67 8.86 8.98 9.33 10.00 10.51
0.7 of the way from L to H: -1.22 -1.10 -1.03 -0.87 -0.50 -0.23 -0.22 -0.21 2.70 5.66 8.68 8.81 9.02 9.24 9.94 10.48
0.8 of the way from L to H: -1.18 -1.08 -1.02 -0.80 -0.56 -0.23 -0.22 -0.21 2.66 5.69 8.68 8.77 9.05 9.17 9.89 10.47
0.9 of the way from L to H: -1.14 -1.08 -1.01 -0.73 -0.62 -0.23 -0.22 -0.22 2.64 5.70 8.69 8.73 9.08 9.12 9.86 10.47
0.1 of the way from H to A: -1.21 -1.05 -1.01 -0.76 -0.59 -0.23 -0.22 -0.21 2.67 5.69 8.69 8.75 9.12 9.12 9.88 10.45
0.2 of the way from H to A: -1.38 -1.02 -1.02 -0.78 -0.54 -0.26 -0.21 -0.20 2.76 5.64 8.72 8.78 9.20 9.24 9.92 10.41
0.3 of the way from H to A: -1.32 -1.02 -1.02 -0.76 -0.54 -0.30 -0.19 -0.18 2.88 5.59 8.79 8.80 9.36 9.42 9.91 10.32
0.4 of the way from H to A: -1.24 -1.04 -1.03 -0.71 -0.57 -0.36 -0.18 -0.17 2.98 5.52 8.80 8.91 9.47 9.63 9.90 10.18
0.5 of the way from H to A: -1.20 -1.03 -1.03 -0.66 -0.64 -0.41 -0.18 -0.17 3.04 5.44 8.83 9.06 9.37 9.85 9.86 10.14
0.6 of the way from H to A: -1.21 -1.00 -0.94 -0.72 -0.63 -0.47 -0.19 -0.19 3.05 5.33 8.85 9.15 9.23 9.67 10.05 10.29
0.7 of the way from H to A: -1.08 -0.92 -0.82 -0.81 -0.61 -0.52 -0.22 -0.21 3.00 5.20 8.79 8.91 9.40 9.56 10.21 10.41
0.8 of the way from H to A: -0.96 -0.92 -0.82 -0.70 -0.61 -0.55 -0.28 -0.27 2.93 5.07 8.64 8.69 9.58 9.61 10.35 10.47
0.9 of the way from H to A: -0.91 -0.86 -0.72 -0.67 -0.55 -0.53 -0.35 -0.34 2.87 4.96 8.50 8.54 9.72 9.72 10.45 10.50
0.1 of the way from L to M: -1.45 -1.25 -1.24 -1.14 -0.31 -0.23 -0.21 -0.17 2.97 5.43 8.63 8.86 9.07 9.79 10.23 10.78
0.2 of the way from L to M: -1.44 -1.25 -1.20 -1.10 -0.35 -0.24 -0.18 -0.17 2.98 5.44 8.60 8.90 9.05 9.81 10.19 10.84
0.3 of the way from L to M: -1.42 -1.24 -1.13 -1.04 -0.41 -0.27 -0.18 -0.13 2.99 5.45 8.57 8.96 9.01 9.86 10.13 10.91
0.4 of the way from L to M: -1.38 -1.23 -1.06 -0.97 -0.46 -0.29 -0.19 -0.10 3.01 5.48 8.54 8.97 9.03 9.91 10.08 10.99
0.5 of the way from L to M: -1.33 -1.21 -1.00 -0.91 -0.51 -0.32 -0.21 -0.07 3.03 5.50 8.50 8.93 9.11 9.96 10.03 11.00
0.6 of the way from L to M: -1.29 -1.18 -0.95 -0.84 -0.57 -0.35 -0.23 -0.04 3.04 5.53 8.47 8.89 9.18 9.98 10.00 10.87
0.7 of the way from L to M: -1.25 -1.16 -0.90 -0.78 -0.62 -0.38 -0.25 -0.03 3.06 5.55 8.45 8.87 9.26 9.95 10.05 10.75
0.8 of the way from L to M: -1.21 -1.14 -0.86 -0.73 -0.67 -0.40 -0.28 -0.01 3.07 5.57 8.43 8.84 9.33 9.92 10.08 10.65
0.9 of the way from L to M: -1.19 -1.13 -0.83 -0.70 -0.69 -0.42 -0.30 0.00 3.08 5.58 8.42 8.83 9.38 9.91 10.10 10.58
0.1 of the way from H to K: -1.04 -1.04 -0.97 -0.63 -0.63 -0.27 -0.24 -0.24 2.59 5.74 8.72 8.72 9.11 9.11 9.82 10.54
0.2 of the way from H to K: -0.99 -0.99 -0.92 -0.58 -0.58 -0.31 -0.26 -0.26 2.56 5.75 8.73 8.73 9.12 9.12 9.79 10.63
0.3 of the way from H to K: -0.96 -0.96 -0.85 -0.54 -0.54 -0.37 -0.29 -0.29 2.56 5.75 8.75 8.75 9.12 9.12 9.77 10.71
0.4 of the way from H to K: -0.94 -0.94 -0.79 -0.49 -0.49 -0.43 -0.33 -0.33 2.58 5.74 8.77 8.77 9.13 9.13 9.75 10.74
0.5 of the way from H to K: -0.94 -0.94 -0.72 -0.49 -0.45 -0.45 -0.37 -0.37 2.62 5.72 8.78 8.78 9.13 9.13 9.73 10.71
0.6 of the way from H to K: -0.95 -0.95 -0.64 -0.56 -0.43 -0.43 -0.40 -0.40 2.67 5.69 8.80 8.80 9.13 9.13 9.72 10.70
0.7 of the way from H to K: -0.97 -0.97 -0.64 -0.57 -0.48 -0.48 -0.37 -0.37 2.73 5.65 8.81 8.81 9.13 9.13 9.72 10.69
0.8 of the way from H to K: -1.01 -1.01 -0.71 -0.53 -0.53 -0.50 -0.34 -0.34 2.80 5.61 8.81 8.81 9.13 9.13 9.72 10.69
0.9 of the way from H to K: -1.05 -1.05 -0.78 -0.59 -0.59 -0.43 -0.31 -0.31 2.87 5.56 8.81 8.81 9.12 9.12 9.72 10.71
0.1 of the way from K to H_2: -1.11 -1.11 -0.91 -0.72 -0.72 -0.32 -0.26 -0.26 2.98 5.49 8.79 8.79 9.11 9.11 9.75 10.71
0.2 of the way from K to H_2: -1.11 -1.11 -0.96 -0.78 -0.78 -0.27 -0.24 -0.24 3.00 5.48 8.77 8.77 9.10 9.10 9.77 10.63
0.3 of the way from K to H_2: -1.10 -1.10 -1.01 -0.83 -0.83 -0.23 -0.22 -0.22 3.01 5.47 8.75 8.75 9.09 9.09 9.80 10.55
0.4 of the way from K to H_2: -1.10 -1.10 -1.04 -0.86 -0.86 -0.21 -0.21 -0.20 2.99 5.49 8.74 8.74 9.09 9.09 9.83 10.48
0.5 of the way from K to H_2: -1.14 -1.14 -1.07 -0.86 -0.86 -0.20 -0.20 -0.18 2.95 5.51 8.72 8.72 9.08 9.08 9.86 10.42
0.6 of the way from K to H_2: -1.19 -1.19 -1.08 -0.84 -0.84 -0.19 -0.19 -0.17 2.89 5.55 8.71 8.71 9.08 9.08 9.88 10.37
0.7 of the way from K to H_2: -1.25 -1.25 -1.08 -0.80 -0.80 -0.19 -0.19 -0.17 2.83 5.59 8.70 8.70 9.08 9.08 9.89 10.36
0.8 of the way from K to H_2: -1.28 -1.28 -1.07 -0.76 -0.76 -0.20 -0.20 -0.18 2.76 5.63 8.70 8.70 9.09 9.09 9.89 10.37
0.9 of the way from K to H_2: -1.19 -1.19 -1.04 -0.72 -0.72 -0.20 -0.20 -0.20 2.69 5.68 8.70 8.70 9.09 9.09 9.87 10.41
The density of states per eV and atom, smeared by 0.1 eV, against the energy in eV from the valence top. An orbital's share counts only what lies in the atoms' spheres. Energies with no states are left out. Columns: total, O p, Si s, Si p, Sn s, Sn p, Pb s, Pb p.
-8.0: 0.27 0.12 0.04 0.00 0.01 0.00 0.01 0.00
-7.8: 0.22 0.10 0.03 0.00 0.01 0.00 0.01 0.00
-7.6: 0.23 0.10 0.03 0.01 0.01 0.00 0.01 0.00
-7.4: 0.20 0.09 0.03 0.00 0.00 0.00 0.00 0.00
-7.2: 0.12 0.05 0.02 0.00 0.00 0.00 0.00 0.00
-7.0: 0.07 0.03 0.01 0.00 0.00 0.00 0.00 0.00
-6.8: 0.18 0.09 0.02 0.01 0.00 0.01 0.00 0.00
-6.6: 0.36 0.19 0.03 0.02 0.00 0.01 0.00 0.01
-6.4: 0.38 0.19 0.03 0.02 0.00 0.01 0.00 0.01
-6.2: 0.36 0.19 0.01 0.03 0.00 0.01 0.00 0.01
-6.0: 0.54 0.29 0.01 0.06 0.00 0.01 0.00 0.00
-5.8: 0.45 0.25 0.01 0.05 0.00 0.01 0.00 0.00
-5.6: 0.36 0.20 0.00 0.04 0.00 0.00 0.00 0.00
-5.4: 0.42 0.23 0.00 0.04 0.00 0.01 0.00 0.01
-5.2: 0.57 0.32 0.00 0.05 0.00 0.01 0.00 0.01
-5.0: 0.52 0.30 0.00 0.05 0.00 0.01 0.00 0.00
-4.8: 0.37 0.21 0.00 0.03 0.00 0.01 0.00 0.00
-4.6: 0.33 0.19 0.00 0.02 0.00 0.01 0.00 0.00
-4.4: 0.44 0.26 0.00 0.03 0.00 0.01 0.01 0.01
-4.2: 0.43 0.26 0.00 0.03 0.00 0.01 0.01 0.00
-4.0: 0.29 0.17 0.00 0.02 0.00 0.00 0.00 0.00
-3.8: 0.32 0.19 0.00 0.02 0.00 0.00 0.00 0.00
-3.6: 0.44 0.27 0.00 0.03 0.00 0.01 0.00 0.01
-3.4: 0.44 0.28 0.00 0.03 0.00 0.01 0.00 0.01
-3.2: 0.57 0.37 0.00 0.03 0.00 0.01 0.00 0.01
-3.0: 0.55 0.36 0.00 0.03 0.00 0.01 0.00 0.01
-2.8: 0.51 0.34 0.00 0.01 0.00 0.01 0.00 0.01
-2.6: 0.51 0.35 0.00 0.01 0.00 0.01 0.00 0.01
-2.4: 0.49 0.35 0.00 0.01 0.00 0.00 0.00 0.01
-2.2: 0.77 0.56 0.00 0.01 0.00 0.01 0.00 0.01
-2.0: 0.61 0.44 0.00 0.01 0.00 0.00 0.00 0.00
-1.8: 0.77 0.56 0.00 0.01 0.00 0.01 0.00 0.01
-1.6: 0.61 0.44 0.00 0.01 0.00 0.00 0.00 0.00
-1.4: 0.88 0.65 0.00 0.01 0.00 0.00 0.00 0.00
-1.2: 0.73 0.55 0.00 0.01 0.00 0.00 0.00 0.00
-1.0: 0.64 0.48 0.00 0.01 0.00 0.00 0.00 0.00
-0.8: 0.61 0.47 0.00 0.01 0.00 0.00 0.00 0.00
-0.6: 0.55 0.43 0.00 0.00 0.00 0.00 0.00 0.00
-0.4: 0.66 0.52 0.00 0.00 0.00 0.00 0.00 0.00
-0.2: 0.85 0.68 0.00 0.00 0.00 0.00 0.00 0.00
0.0: 0.26 0.21 0.00 0.00 0.00 0.00 0.00 0.00
0.2: 0.01 0.01 0.00 0.00 0.00 0.00 0.00 0.00
2.6: 0.04 0.01 0.00 0.00 0.00 0.00 0.01 0.00
2.8: 0.13 0.05 0.00 0.00 0.00 0.00 0.06 0.00
3.0: 0.31 0.14 0.00 0.01 0.00 0.00 0.14 0.00
3.2: 0.07 0.03 0.00 0.00 0.00 0.00 0.03 0.00
5.0: 0.02 0.00 0.00 0.00 0.00 0.00 0.00 0.00
5.2: 0.10 0.03 0.00 0.00 0.03 0.00 0.00 0.00
5.4: 0.23 0.08 0.00 0.00 0.07 0.00 0.00 0.00
5.6: 0.19 0.07 0.00 0.00 0.06 0.00 0.00 0.00
5.8: 0.02 0.01 0.00 0.00 0.00 0.00 0.00 0.00
8.2: 0.01 0.00 0.00 0.00 0.00 0.00 0.00 0.00
8.4: 0.03 0.00 0.00 0.00 0.00 0.00 0.00 0.01
8.6: 0.21 0.02 0.02 0.00 0.00 0.01 0.00 0.04
8.8: 0.46 0.05 0.03 0.02 0.00 0.03 0.00 0.11
9.0: 0.34 0.04 0.02 0.01 0.00 0.04 0.00 0.07
9.2: 0.29 0.03 0.02 0.01 0.00 0.04 0.00 0.05
9.4: 0.35 0.04 0.02 0.02 0.00 0.05 0.00 0.06
9.6: 0.33 0.05 0.02 0.01 0.00 0.05 0.00 0.05
9.8: 0.30 0.05 0.01 0.01 0.00 0.04 0.00 0.05
10.0: 0.31 0.05 0.01 0.01 0.00 0.05 0.00 0.04
10.2: 0.25 0.04 0.02 0.01 0.00 0.05 0.00 0.02
10.4: 0.18 0.03 0.02 0.00 0.00 0.03 0.00 0.01
10.6: 0.31 0.05 0.05 0.01 0.00 0.05 0.00 0.01
10.8: 0.42 0.08 0.09 0.01 0.00 0.04 0.00 0.01
11.0: 0.40 0.08 0.09 0.01 0.00 0.04 0.00 0.01
11.2: 0.39 0.08 0.10 0.01 0.00 0.02 0.00 0.01
11.4: 0.30 0.06 0.07 0.01 0.00 0.02 0.00 0.01
11.6: 0.14 0.03 0.03 0.00 0.00 0.01 0.00 0.00
11.8: 0.17 0.03 0.03 0.01 0.00 0.01 0.00 0.00
12.0: 0.10 0.02 0.01 0.01 0.00 0.00 0.00 0.00
12.2: 0.11 0.02 0.01 0.01 0.00 0.00 0.00 0.00
12.4: 0.36 0.06 0.03 0.04 0.00 0.01 0.00 0.01
12.6: 0.26 0.04 0.02 0.03 0.00 0.01 0.00 0.01
12.8: 0.29 0.04 0.02 0.03 0.00 0.01 0.00 0.01
13.0: 0.36 0.06 0.02 0.04 0.00 0.02 0.00 0.01
13.2: 0.45 0.07 0.03 0.04 0.00 0.02 0.00 0.01
13.4: 0.33 0.05 0.02 0.04 0.00 0.01 0.00 0.01
13.6: 0.26 0.04 0.01 0.03 0.00 0.01 0.00 0.01
13.8: 0.41 0.06 0.01 0.06 0.00 0.02 0.00 0.01
14.0: 0.61 0.10 0.01 0.09 0.00 0.02 0.00 0.01

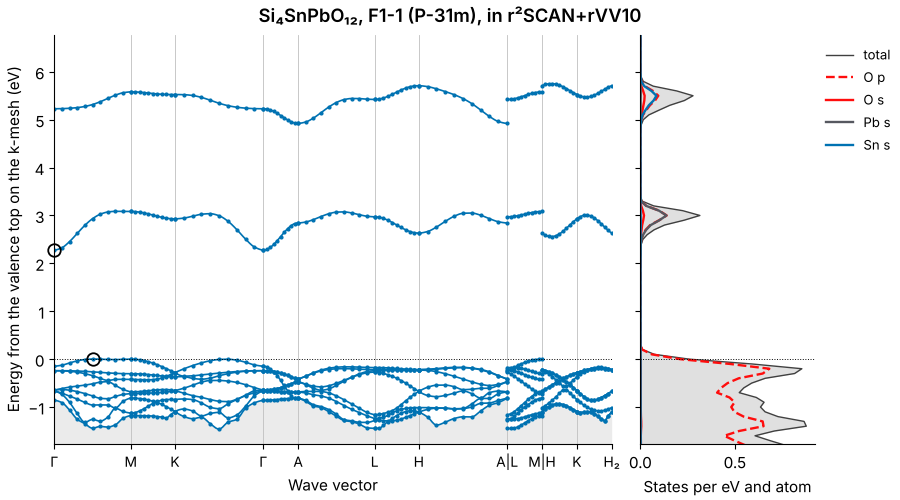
Bands and density of states of F1-1, in its cell of 18 atoms. The gap is 2.27 eV and indirect. The valence top lies between Γ and M with most weight on O p, and the conduction bottom at Γ with most on Pb s. Dots are calculated levels and lines join them in order of energy; only 16 bands round the valence top were kept, and any others lie in the grey areas. Rings mark the band edges.

F1-2, an ordering of polymorph F1, has 54 atoms in the cell that was calculated.
Its relaxation, from the learned potential's structure, with the volume in Å³/atom, the pressure in GPa, the largest force in eV/Å and the energy in meV/atom above the last step's:
9.156 +4.93 0.372 +3.82
9.337 +0.15 0.017 0.00
Relaxed:
R-3m; a 8.097, b 8.097, c 26.639, α 90.0, β 90.0, γ 120.0
Si 36i 0.669 0.668 0.084
Sn 6c 0.000 0.000 0.167
Sn 3a 0.000 0.000 0.000
Pb 3b 0.333 0.667 0.167
Pb 6c 0.333 0.667 0.333
O 18h 0.909 0.455 0.121
O 18h 0.880 0.759 0.121
O 18h 0.209 0.791 0.119
O 18h 0.208 0.792 0.285
O 18h 0.546 0.091 0.287
O 18h 0.791 0.582 0.048
Si has 6 O at 1.75–1.79 Å; Sn has 6 O at 2.09–2.10 Å; Pb has 6 O at 2.15–2.17 Å.
By those neighbours, the Si polyhedra share edges with one another and form sheets; no two Sn share an anion; no two Pb share an anion. All the bonds between cations and anions together form a three-dimensional network.

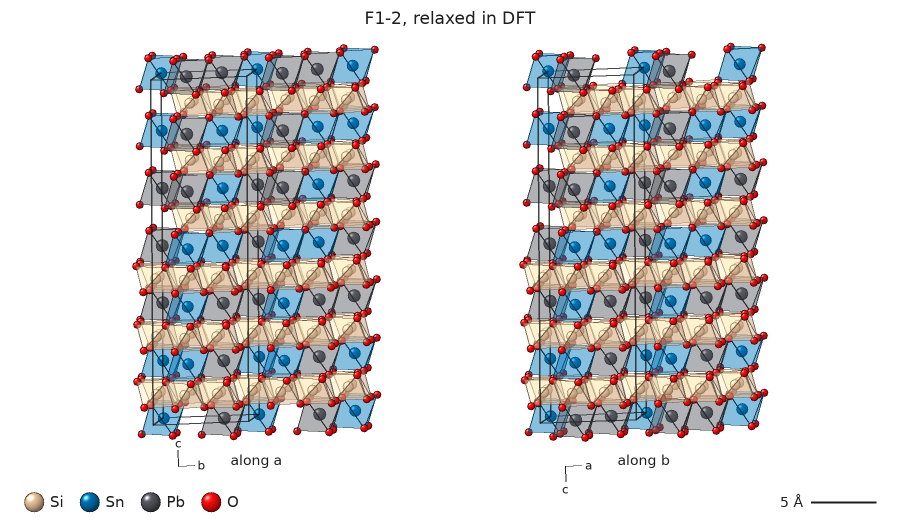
F1-2, relaxed in DFT, seen along a (left) and along b (right), with its conventional cell outlined. Polyhedra are drawn round Si, Sn and Pb.

Volume 9.34 Å³/atom. Energy +4.3 meV/atom above DFT's lowest, where the learned potential had +3.4 above its own lowest of these.
On the final k-mesh, 4×4×3, the largest force is 0.019 eV/Å.
The gap is 2.38 eV, and the smallest direct one 2.53 eV.
The valence top lies at k = (0.500, 0.250, 0.000) in the calculated cell's axes, and is 98% O p. Its inverse masses along x, y and z are 0.09, 0.22 and 1.15 per electron mass.
The conduction bottom lies at k = (0.000, 0.000, 0.000) in the calculated cell's axes, and is 40% Pb s, 27% O p, 18% O s, 8% Si s and 7% Sn s. Its inverse masses along x, y and z are 2.28, 2.27 and 3.10 per electron mass.
The relaxation and the bands in r²SCAN+rVV10 took 6441 s on 16 CPU cores (Intel(R) Xeon(R) Processor).
In our DFT code, on that code's own k-mesh, r²SCAN without rVV10 gives a gap of 2.41 eV and the hybrid with 24.6% exact exchange 4.63 eV. That share is 1/ε∞, with ε∞ = 4.07 from r²SCAN's linear response for F1-1, since this one's own ε∞ wasn't calculated. Adding the shift gives 4.61 eV.
The density of states per eV and atom, smeared by 0.1 eV, against the energy in eV from the valence top. An orbital's share counts only what lies in the atoms' spheres. Energies with no states are left out. Columns: total, O p, Si s, Si p, Sn s, Sn p, Pb s, Pb p.
-8.0: 0.28 0.12 0.05 0.00 0.01 0.00 0.01 0.00
-7.8: 0.20 0.09 0.03 0.01 0.01 0.00 0.01 0.00
-7.6: 0.24 0.10 0.03 0.01 0.01 0.00 0.01 0.00
-7.4: 0.20 0.09 0.03 0.00 0.01 0.00 0.00 0.00
-7.2: 0.08 0.04 0.01 0.00 0.00 0.00 0.00 0.00
-7.0: 0.12 0.06 0.02 0.00 0.00 0.00 0.00 0.00
-6.8: 0.20 0.10 0.02 0.01 0.00 0.01 0.00 0.00
-6.6: 0.37 0.19 0.03 0.02 0.00 0.01 0.00 0.01
-6.4: 0.33 0.17 0.02 0.02 0.00 0.01 0.00 0.01
-6.2: 0.40 0.21 0.02 0.04 0.00 0.01 0.00 0.01
-6.0: 0.55 0.30 0.01 0.06 0.00 0.01 0.00 0.01
-5.8: 0.44 0.24 0.01 0.05 0.00 0.01 0.00 0.00
-5.6: 0.38 0.21 0.00 0.04 0.00 0.01 0.00 0.00
-5.4: 0.37 0.21 0.00 0.04 0.00 0.01 0.00 0.00
-5.2: 0.62 0.35 0.01 0.05 0.00 0.01 0.00 0.01
-5.0: 0.49 0.28 0.00 0.04 0.00 0.01 0.00 0.00
-4.8: 0.40 0.23 0.00 0.03 0.00 0.01 0.00 0.00
-4.6: 0.36 0.21 0.00 0.03 0.00 0.01 0.00 0.00
-4.4: 0.38 0.22 0.00 0.03 0.00 0.01 0.00 0.00
-4.2: 0.42 0.24 0.00 0.03 0.00 0.01 0.00 0.00
-4.0: 0.30 0.18 0.00 0.02 0.00 0.00 0.01 0.00
-3.8: 0.37 0.23 0.00 0.02 0.00 0.00 0.00 0.00
-3.6: 0.41 0.25 0.00 0.03 0.00 0.01 0.00 0.01
-3.4: 0.42 0.27 0.00 0.03 0.00 0.01 0.00 0.01
-3.2: 0.56 0.36 0.00 0.03 0.00 0.01 0.00 0.01
-3.0: 0.54 0.36 0.00 0.02 0.00 0.01 0.00 0.01
-2.8: 0.58 0.39 0.00 0.02 0.00 0.01 0.00 0.01
-2.6: 0.51 0.35 0.00 0.01 0.00 0.01 0.00 0.01
-2.4: 0.48 0.34 0.00 0.01 0.00 0.01 0.00 0.01
-2.2: 0.69 0.50 0.00 0.01 0.00 0.01 0.00 0.01
-2.0: 0.70 0.50 0.00 0.01 0.00 0.01 0.00 0.01
-1.8: 0.70 0.51 0.00 0.01 0.00 0.01 0.00 0.00
-1.6: 0.76 0.56 0.00 0.01 0.00 0.01 0.00 0.00
-1.4: 0.71 0.53 0.00 0.01 0.00 0.00 0.00 0.00
-1.2: 0.79 0.59 0.00 0.01 0.00 0.00 0.00 0.00
-1.0: 0.64 0.49 0.00 0.01 0.00 0.00 0.00 0.00
-0.8: 0.60 0.46 0.00 0.01 0.00 0.00 0.00 0.00
-0.6: 0.55 0.43 0.00 0.00 0.00 0.00 0.00 0.00
-0.4: 0.65 0.51 0.00 0.00 0.00 0.00 0.00 0.00
-0.2: 0.83 0.66 0.00 0.00 0.00 0.00 0.00 0.00
0.0: 0.24 0.20 0.00 0.00 0.00 0.00 0.00 0.00
0.2: 0.01 0.01 0.00 0.00 0.00 0.00 0.00 0.00
2.6: 0.01 0.00 0.00 0.00 0.00 0.00 0.00 0.00
2.8: 0.07 0.02 0.00 0.00 0.00 0.00 0.03 0.00
3.0: 0.18 0.07 0.00 0.00 0.00 0.00 0.08 0.00
3.2: 0.25 0.11 0.00 0.00 0.00 0.00 0.11 0.00
3.4: 0.05 0.02 0.00 0.00 0.00 0.00 0.02 0.00
5.0: 0.07 0.02 0.00 0.00 0.02 0.00 0.00 0.00
5.2: 0.27 0.09 0.00 0.01 0.08 0.00 0.00 0.00
5.4: 0.19 0.07 0.00 0.00 0.06 0.00 0.00 0.00
5.6: 0.03 0.01 0.00 0.00 0.01 0.00 0.00 0.00
8.2: 0.01 0.00 0.00 0.00 0.00 0.00 0.00 0.00
8.4: 0.04 0.00 0.01 0.00 0.00 0.00 0.00 0.01
8.6: 0.20 0.02 0.02 0.00 0.00 0.02 0.00 0.03
8.8: 0.38 0.04 0.03 0.01 0.00 0.04 0.00 0.07
9.0: 0.41 0.04 0.02 0.02 0.00 0.04 0.00 0.08
9.2: 0.35 0.04 0.02 0.01 0.00 0.04 0.00 0.06
9.4: 0.30 0.04 0.02 0.01 0.00 0.04 0.00 0.05
9.6: 0.35 0.05 0.02 0.01 0.00 0.06 0.00 0.05
9.8: 0.33 0.05 0.02 0.01 0.00 0.06 0.00 0.05
10.0: 0.32 0.05 0.01 0.01 0.00 0.06 0.00 0.04
10.2: 0.27 0.05 0.02 0.01 0.00 0.05 0.00 0.03
10.4: 0.19 0.03 0.02 0.00 0.00 0.03 0.00 0.02
10.6: 0.26 0.05 0.05 0.01 0.00 0.03 0.00 0.02
10.8: 0.39 0.07 0.08 0.01 0.00 0.03 0.00 0.02
11.0: 0.46 0.09 0.11 0.01 0.00 0.03 0.00 0.01
11.2: 0.39 0.08 0.10 0.01 0.00 0.02 0.00 0.01
11.4: 0.26 0.05 0.06 0.01 0.00 0.01 0.00 0.01
11.6: 0.19 0.03 0.04 0.01 0.00 0.01 0.00 0.00
11.8: 0.11 0.02 0.02 0.01 0.00 0.00 0.00 0.00
12.0: 0.17 0.03 0.02 0.01 0.00 0.00 0.00 0.00
12.2: 0.14 0.02 0.02 0.01 0.00 0.00 0.00 0.00
12.4: 0.28 0.04 0.02 0.04 0.00 0.01 0.00 0.01
12.6: 0.25 0.04 0.02 0.03 0.00 0.01 0.00 0.01
12.8: 0.30 0.05 0.02 0.03 0.00 0.01 0.00 0.01
13.0: 0.37 0.06 0.02 0.04 0.00 0.02 0.00 0.01
13.2: 0.38 0.06 0.02 0.04 0.00 0.02 0.00 0.01
13.4: 0.27 0.04 0.01 0.03 0.00 0.01 0.00 0.01
13.6: 0.26 0.04 0.01 0.03 0.00 0.01 0.00 0.01
13.8: 0.31 0.05 0.01 0.04 0.00 0.01 0.00 0.01
14.0: 0.37 0.06 0.00 0.05 0.00 0.01 0.00 0.01

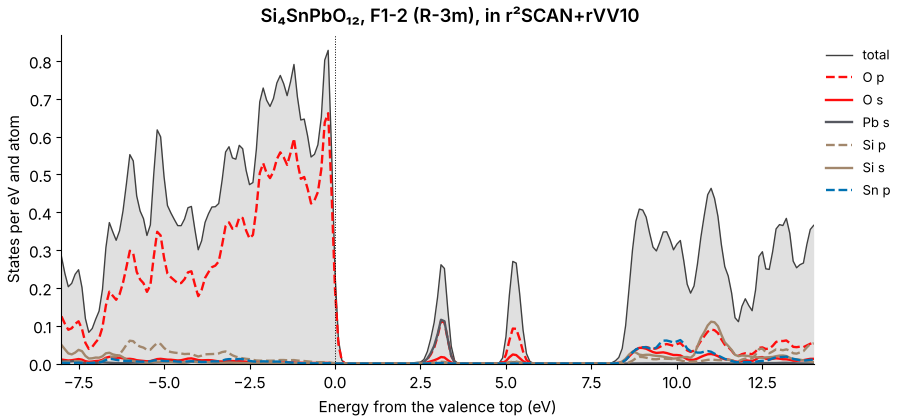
Density of states of F1-2, smeared by 0.1 eV. The gap on the k-mesh is 2.38 eV. The valence top has most weight on O p, and the conduction bottom on Pb s. No bands along a path were calculated for this cell of 54 atoms.

F1-SQS, a special quasirandom structure of polymorph F1, has 54 atoms in the cell that was calculated.
Its relaxation, from the learned potential's structure, with the volume in Å³/atom, the pressure in GPa, the largest force in eV/Å and the energy in meV/atom above the last step's:
9.157 +4.91 0.384 +3.88
9.339 +0.17 0.013 0.00
Relaxed:
R-3m; a 8.098, b 8.098, c 26.642, α 90.0, β 90.0, γ 120.0
Si 36i 0.331 0.999 0.916
Sn 3a 0.000 0.000 0.000
Sn 6c 0.333 0.667 0.834
Pb 6c 0.667 0.333 0.000
Pb 3b 0.667 0.333 0.833
O 18h 0.582 0.791 0.952
O 18h 0.542 0.083 0.952
O 18h 0.879 0.121 0.953
O 18h 0.213 0.787 0.787
O 18h 0.542 0.085 0.786
O 18h 0.455 0.909 0.879
Si has 6 O at 1.75–1.79 Å; Sn has 6 O at 2.09–2.10 Å; Pb has 6 O at 2.15–2.17 Å.
By those neighbours, the Si polyhedra share edges with one another and form sheets; no two Sn share an anion; no two Pb share an anion. All the bonds between cations and anions together form a three-dimensional network.

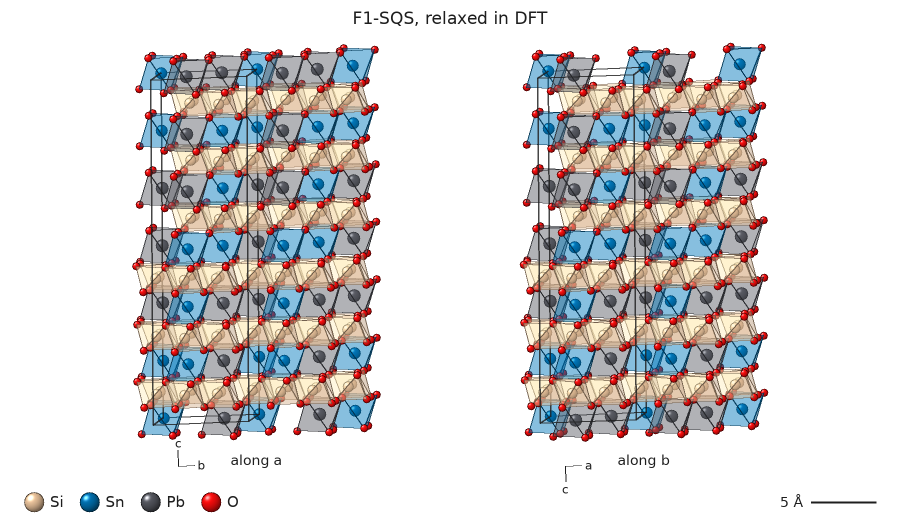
F1-SQS, relaxed in DFT, seen along a (left) and along b (right), with its conventional cell outlined. Polyhedra are drawn round Si, Sn and Pb.

Volume 9.34 Å³/atom. Energy +4.3 meV/atom above DFT's lowest, where the learned potential had +3.3 above its own lowest of these.
On the final k-mesh, 4×4×3, the largest force is 0.016 eV/Å.
The gap is 2.38 eV, and the smallest direct one 2.53 eV.
The valence top lies at k = (0.500, 0.250, 0.000) in the calculated cell's axes, and is 98% O p. Its inverse masses along x, y and z are 0.09, 0.22 and 1.15 per electron mass.
The conduction bottom lies at k = (0.000, 0.000, 0.000) in the calculated cell's axes, and is 40% Pb s, 27% O p, 18% O s, 8% Si s and 7% Sn s. Its inverse masses along x, y and z are 2.28, 2.28 and 3.10 per electron mass.
The relaxation and the bands in r²SCAN+rVV10 took 2884 s on 16 CPU cores (AMD EPYC).
In our DFT code, on that code's own k-mesh, r²SCAN without rVV10 gives a gap of 2.40 eV and the hybrid with 24.6% exact exchange 4.63 eV. That share is 1/ε∞, with ε∞ = 4.07 from r²SCAN's linear response for F1-1. Adding the shift gives 4.61 eV.
The density of states per eV and atom, smeared by 0.1 eV, against the energy in eV from the valence top. An orbital's share counts only what lies in the atoms' spheres. Energies with no states are left out. Columns: total, O p, Si s, Si p, Sn s, Sn p, Pb s, Pb p.
-8.0: 0.28 0.13 0.05 0.00 0.01 0.00 0.01 0.00
-7.8: 0.20 0.09 0.03 0.01 0.01 0.00 0.01 0.00
-7.6: 0.24 0.10 0.03 0.01 0.01 0.00 0.01 0.00
-7.4: 0.20 0.09 0.03 0.00 0.01 0.00 0.00 0.00
-7.2: 0.08 0.04 0.01 0.00 0.00 0.00 0.00 0.00
-7.0: 0.12 0.06 0.02 0.00 0.00 0.00 0.00 0.00
-6.8: 0.20 0.10 0.02 0.01 0.00 0.01 0.00 0.00
-6.6: 0.37 0.19 0.03 0.02 0.00 0.01 0.00 0.01
-6.4: 0.33 0.17 0.02 0.02 0.00 0.01 0.00 0.01
-6.2: 0.40 0.21 0.02 0.04 0.00 0.01 0.00 0.01
-6.0: 0.55 0.30 0.01 0.06 0.00 0.01 0.00 0.01
-5.8: 0.44 0.24 0.01 0.05 0.00 0.01 0.00 0.00
-5.6: 0.38 0.21 0.00 0.04 0.00 0.01 0.00 0.00
-5.4: 0.37 0.21 0.00 0.04 0.00 0.01 0.00 0.00
-5.2: 0.62 0.35 0.01 0.05 0.00 0.01 0.00 0.01
-5.0: 0.49 0.28 0.00 0.04 0.00 0.01 0.00 0.00
-4.8: 0.40 0.23 0.00 0.03 0.00 0.01 0.00 0.00
-4.6: 0.36 0.21 0.00 0.03 0.00 0.01 0.00 0.00
-4.4: 0.38 0.22 0.00 0.03 0.00 0.01 0.00 0.00
-4.2: 0.42 0.24 0.00 0.03 0.00 0.01 0.00 0.00
-4.0: 0.30 0.18 0.00 0.02 0.00 0.00 0.01 0.00
-3.8: 0.37 0.23 0.00 0.02 0.00 0.00 0.00 0.00
-3.6: 0.41 0.25 0.00 0.03 0.00 0.01 0.00 0.01
-3.4: 0.42 0.27 0.00 0.03 0.00 0.01 0.00 0.01
-3.2: 0.56 0.36 0.00 0.03 0.00 0.01 0.00 0.01
-3.0: 0.54 0.36 0.00 0.02 0.00 0.01 0.00 0.01
-2.8: 0.58 0.39 0.00 0.02 0.00 0.01 0.00 0.01
-2.6: 0.51 0.35 0.00 0.01 0.00 0.01 0.00 0.01
-2.4: 0.48 0.34 0.00 0.01 0.00 0.01 0.00 0.01
-2.2: 0.69 0.50 0.00 0.01 0.00 0.01 0.00 0.01
-2.0: 0.70 0.50 0.00 0.01 0.00 0.01 0.00 0.01
-1.8: 0.70 0.51 0.00 0.01 0.00 0.01 0.00 0.00
-1.6: 0.76 0.56 0.00 0.01 0.00 0.01 0.00 0.00
-1.4: 0.71 0.53 0.00 0.01 0.00 0.00 0.00 0.00
-1.2: 0.79 0.59 0.00 0.01 0.00 0.00 0.00 0.00
-1.0: 0.64 0.49 0.00 0.01 0.00 0.00 0.00 0.00
-0.8: 0.60 0.46 0.00 0.01 0.00 0.00 0.00 0.00
-0.6: 0.55 0.43 0.00 0.00 0.00 0.00 0.00 0.00
-0.4: 0.65 0.51 0.00 0.00 0.00 0.00 0.00 0.00
-0.2: 0.83 0.66 0.00 0.00 0.00 0.00 0.00 0.00
0.0: 0.24 0.20 0.00 0.00 0.00 0.00 0.00 0.00
0.2: 0.01 0.01 0.00 0.00 0.00 0.00 0.00 0.00
2.6: 0.01 0.00 0.00 0.00 0.00 0.00 0.00 0.00
2.8: 0.07 0.02 0.00 0.00 0.00 0.00 0.03 0.00
3.0: 0.18 0.07 0.00 0.00 0.00 0.00 0.08 0.00
3.2: 0.25 0.11 0.00 0.00 0.00 0.00 0.11 0.00
3.4: 0.04 0.02 0.00 0.00 0.00 0.00 0.02 0.00
5.0: 0.07 0.02 0.00 0.00 0.02 0.00 0.00 0.00
5.2: 0.27 0.09 0.00 0.01 0.08 0.00 0.00 0.00
5.4: 0.18 0.06 0.00 0.00 0.05 0.00 0.00 0.00
5.6: 0.02 0.01 0.00 0.00 0.01 0.00 0.00 0.00
8.2: 0.01 0.00 0.00 0.00 0.00 0.00 0.00 0.00
8.4: 0.04 0.00 0.01 0.00 0.00 0.00 0.00 0.01
8.6: 0.20 0.02 0.02 0.00 0.00 0.02 0.00 0.03
8.8: 0.38 0.04 0.03 0.01 0.00 0.04 0.00 0.07
9.0: 0.41 0.04 0.02 0.02 0.00 0.04 0.00 0.08
9.2: 0.34 0.04 0.02 0.01 0.00 0.04 0.00 0.06
9.4: 0.30 0.04 0.02 0.01 0.00 0.04 0.00 0.05
9.6: 0.35 0.05 0.02 0.01 0.00 0.06 0.00 0.05
9.8: 0.33 0.05 0.01 0.01 0.00 0.06 0.00 0.05
10.0: 0.32 0.05 0.01 0.01 0.00 0.06 0.00 0.04
10.2: 0.27 0.04 0.02 0.01 0.00 0.05 0.00 0.03
10.4: 0.19 0.03 0.02 0.00 0.00 0.03 0.00 0.02
10.6: 0.26 0.05 0.05 0.01 0.00 0.03 0.00 0.02
10.8: 0.39 0.07 0.08 0.01 0.00 0.03 0.00 0.02
11.0: 0.46 0.09 0.11 0.01 0.00 0.03 0.00 0.01
11.2: 0.39 0.08 0.10 0.01 0.00 0.02 0.00 0.01
11.4: 0.26 0.05 0.06 0.01 0.00 0.01 0.00 0.01
11.6: 0.19 0.03 0.04 0.01 0.00 0.01 0.00 0.00
11.8: 0.11 0.02 0.02 0.01 0.00 0.00 0.00 0.00
12.0: 0.17 0.03 0.02 0.01 0.00 0.00 0.00 0.00
12.2: 0.14 0.02 0.02 0.01 0.00 0.00 0.00 0.00
12.4: 0.28 0.04 0.02 0.04 0.00 0.01 0.00 0.01
12.6: 0.25 0.04 0.02 0.03 0.00 0.01 0.00 0.01
12.8: 0.30 0.05 0.02 0.03 0.00 0.01 0.00 0.01
13.0: 0.37 0.06 0.02 0.04 0.00 0.02 0.00 0.01
13.2: 0.37 0.06 0.02 0.04 0.00 0.02 0.00 0.01
13.4: 0.29 0.05 0.01 0.03 0.00 0.01 0.00 0.01
13.6: 0.25 0.04 0.01 0.03 0.00 0.01 0.00 0.01
13.8: 0.31 0.05 0.01 0.04 0.00 0.01 0.00 0.01
14.0: 0.40 0.06 0.00 0.06 0.00 0.01 0.00 0.01

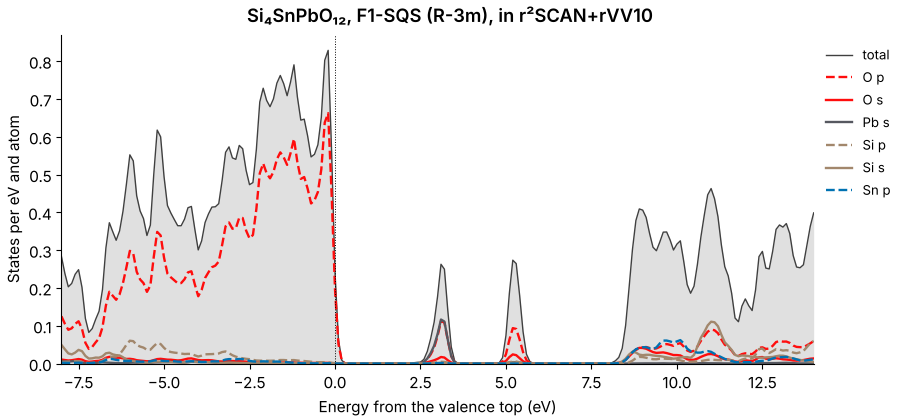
Density of states of F1-SQS, smeared by 0.1 eV. The gap on the k-mesh is 2.38 eV. The valence top has most weight on O p, and the conduction bottom on Pb s. No bands along a path were calculated for this cell of 54 atoms.

F2-1, one ordering of polymorph F2, has 36 atoms in the cell that was calculated.
Its relaxation, from the learned potential's structure, with the volume in Å³/atom, the pressure in GPa, the largest force in eV/Å and the energy in meV/atom above the last step's:
12.163 +2.97 0.453 +2.94
12.277 -0.03 0.059 +0.13
12.332 -0.35 0.080 +0.55
12.292 +0.08 0.014 0.00
Relaxed:
P-1; a 7.421, b 7.430, c 9.490, α 102.8, β 110.5, γ 105.5
Si 2i 0.122 0.809 0.084
Si 2i 0.277 0.714 0.828
Si 2i 0.714 0.782 0.663
Si 2i 0.888 0.706 0.419
Sn 2i 0.612 0.987 0.376
Pb 2i 0.380 0.505 0.125
O 2i 0.415 0.418 0.322
O 2i 0.890 0.148 0.553
O 2i 0.448 0.653 0.956
O 2i 0.315 0.768 0.209
O 2i 0.551 0.859 0.544
O 2i 0.695 0.752 0.298
O 2i 0.870 0.744 0.588
O 2i 0.839 0.959 0.838
O 2i 0.131 0.761 0.912
O 2i 0.148 0.523 0.663
O 2i 0.606 0.097 0.204
O 2i 0.093 0.339 0.933
Si has 4 O at 1.60–1.67 Å; Sn has 6 O at 1.97–2.15 Å; Pb has 6 O at 2.06–2.28 Å.
By those neighbours, the Si polyhedra share corners with one another and form chains; the Sn polyhedra share edges with one another and form isolated groups; the Pb polyhedra share edges with one another and form isolated groups. All the bonds between cations and anions together form a three-dimensional network.

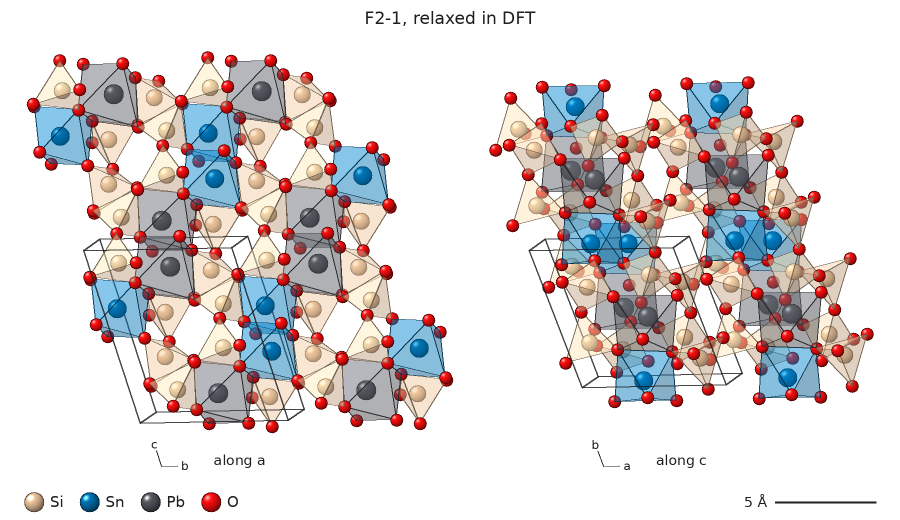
F2-1, relaxed in DFT, seen along a (left) and along c (right), with its conventional cell outlined. Polyhedra are drawn round Si, Sn and Pb.

Volume 12.29 Å³/atom. Energy +14.0 meV/atom above DFT's lowest, where the learned potential had +0.8 above its own lowest of these.
On the final k-mesh, 4×4×3, the largest force is 0.014 eV/Å.
The gap is 2.56 eV, and the smallest direct one 2.62 eV.
The valence top lies at k = (-0.250, -0.250, 0.333) in the calculated cell's axes, and is 97% O p. Its inverse masses along x, y and z are 0.23, 0.28 and 0.29 per electron mass.
The conduction bottom lies at k = (0.000, 0.000, 0.000) in the calculated cell's axes, and is 40% Pb s, 34% O p, 15% O s, 3% Sn s and 3% Si s. Its inverse masses along x, y and z are 1.46, 1.43 and 1.70 per electron mass.
The relaxation and the bands in r²SCAN+rVV10 took 2382 s on 16 CPU cores (AMD EPYC).
In our DFT code, on that code's own k-mesh, r²SCAN without rVV10 gives a gap of 2.58 eV and the hybrid with 24.6% exact exchange 4.77 eV. That share is 1/ε∞, with ε∞ = 4.07 from r²SCAN's linear response for F1-1, since this one's own ε∞ wasn't calculated. Adding the shift gives 4.74 eV.
The density of states per eV and atom, smeared by 0.1 eV, against the energy in eV from the valence top. An orbital's share counts only what lies in the atoms' spheres. Energies with no states are left out. Columns: total, O p, Si s, Si p, Pb s.
-8.0: 0.29 0.13 0.05 0.01 0.03
-7.8: 0.19 0.08 0.03 0.01 0.02
-7.6: 0.23 0.10 0.03 0.01 0.02
-7.4: 0.23 0.11 0.02 0.01 0.02
-7.2: 0.27 0.13 0.02 0.02 0.02
-7.0: 0.22 0.11 0.02 0.02 0.01
-6.8: 0.12 0.06 0.01 0.01 0.00
-6.6: 0.10 0.05 0.01 0.01 0.00
-6.4: 0.10 0.06 0.01 0.01 0.00
-6.2: 0.14 0.08 0.01 0.02 0.00
-6.0: 0.18 0.10 0.01 0.02 0.00
-5.8: 0.18 0.10 0.01 0.02 0.00
-5.6: 0.32 0.18 0.01 0.04 0.00
-5.4: 0.47 0.28 0.01 0.07 0.00
-5.2: 0.49 0.29 0.01 0.07 0.00
-5.0: 0.43 0.24 0.01 0.04 0.00
-4.8: 0.43 0.24 0.01 0.04 0.00
-4.6: 0.49 0.28 0.01 0.05 0.00
-4.4: 0.47 0.27 0.01 0.04 0.00
-4.2: 0.39 0.23 0.00 0.04 0.00
-4.0: 0.28 0.17 0.00 0.02 0.00
-3.8: 0.26 0.16 0.00 0.02 0.00
-3.6: 0.42 0.25 0.00 0.03 0.00
-3.4: 0.49 0.29 0.00 0.03 0.00
-3.2: 0.53 0.31 0.00 0.03 0.00
-3.0: 0.41 0.25 0.00 0.02 0.00
-2.8: 0.45 0.28 0.00 0.01 0.00
-2.6: 0.50 0.31 0.00 0.01 0.00
-2.4: 0.67 0.43 0.00 0.01 0.00
-2.2: 0.66 0.43 0.00 0.01 0.00
-2.0: 0.66 0.44 0.00 0.01 0.00
-1.8: 0.74 0.50 0.00 0.01 0.00
-1.6: 1.00 0.69 0.00 0.01 0.00
-1.4: 0.96 0.68 0.00 0.01 0.00
-1.2: 0.84 0.60 0.00 0.01 0.00
-1.0: 1.05 0.76 0.00 0.01 0.00
-0.8: 1.03 0.75 0.00 0.01 0.00
-0.6: 0.90 0.67 0.00 0.01 0.00
-0.4: 0.92 0.69 0.00 0.00 0.00
-0.2: 0.60 0.46 0.00 0.00 0.00
0.0: 0.27 0.21 0.00 0.00 0.00
0.2: 0.01 0.01 0.00 0.00 0.00
2.6: 0.01 0.00 0.00 0.00 0.00
2.8: 0.05 0.02 0.00 0.00 0.02
3.0: 0.13 0.05 0.00 0.00 0.05
3.2: 0.09 0.04 0.00 0.00 0.04
3.4: 0.07 0.03 0.00 0.00 0.03
3.6: 0.17 0.08 0.00 0.00 0.07
3.8: 0.03 0.01 0.00 0.00 0.01
5.2: 0.01 0.00 0.00 0.00 0.00
5.4: 0.12 0.03 0.00 0.00 0.00
5.6: 0.12 0.03 0.00 0.00 0.00
5.8: 0.03 0.01 0.00 0.00 0.00
6.0: 0.06 0.02 0.00 0.00 0.00
6.2: 0.17 0.05 0.00 0.00 0.00
6.4: 0.05 0.02 0.00 0.00 0.00
7.6: 0.02 0.00 0.00 0.00 0.00
7.8: 0.15 0.02 0.00 0.00 0.00
8.0: 0.17 0.02 0.00 0.00 0.00
8.2: 0.23 0.03 0.01 0.01 0.00
8.4: 0.20 0.03 0.01 0.00 0.00
8.6: 0.19 0.02 0.01 0.00 0.00
8.8: 0.28 0.03 0.01 0.01 0.00
9.0: 0.31 0.04 0.01 0.01 0.00
9.2: 0.28 0.03 0.01 0.01 0.00
9.4: 0.30 0.04 0.02 0.01 0.00
9.6: 0.28 0.04 0.02 0.02 0.00
9.8: 0.34 0.04 0.02 0.03 0.00
10.0: 0.34 0.05 0.02 0.03 0.00
10.2: 0.24 0.03 0.01 0.02 0.00
10.4: 0.31 0.04 0.01 0.03 0.00
10.6: 0.48 0.07 0.01 0.04 0.00
10.8: 0.48 0.07 0.01 0.05 0.00
11.0: 0.39 0.06 0.01 0.04 0.00
11.2: 0.46 0.07 0.01 0.05 0.00
11.4: 0.50 0.08 0.01 0.05 0.00
11.6: 0.55 0.09 0.01 0.06 0.00
11.8: 0.55 0.09 0.01 0.06 0.00
12.0: 0.48 0.08 0.01 0.05 0.00
12.2: 0.53 0.09 0.01 0.05 0.00
12.4: 0.54 0.10 0.01 0.05 0.00
12.6: 0.54 0.10 0.01 0.05 0.00

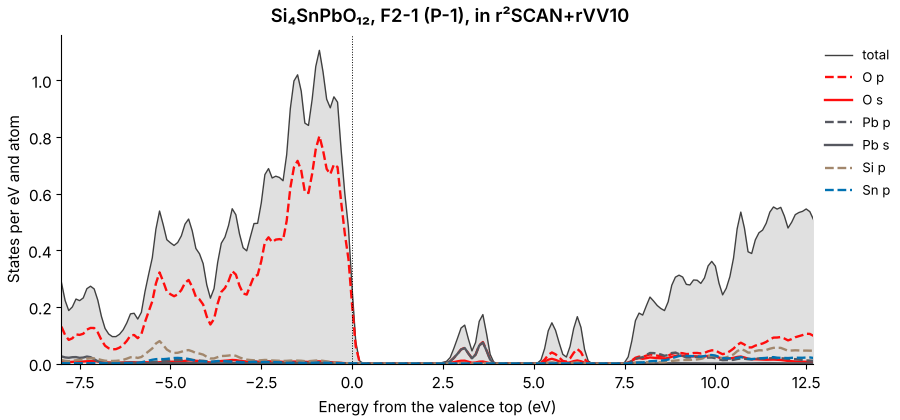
Density of states of F2-1, smeared by 0.1 eV. The gap on the k-mesh is 2.56 eV. The valence top has most weight on O p, and the conduction bottom on Pb s. No bands along a path were calculated for this cell of 36 atoms.

F2-2, an ordering of polymorph F2, has 18 atoms in the cell that was calculated.
Its relaxation, from the learned potential's structure, with the volume in Å³/atom, the pressure in GPa, the largest force in eV/Å and the energy in meV/atom above the last step's:
12.157 +3.02 0.459 +2.94
12.253 -0.01 0.047 +0.13
12.318 -0.25 0.058 +0.32
12.289 +0.03 0.018 0.00
Relaxed:
C2; a 9.792, b 8.972, c 5.341, α 90.0, β 109.5, γ 90.0
Si 4c 0.697 0.580 0.480
Si 4c 0.702 0.416 0.986
Sn 2b 0.000 0.386 0.500
Pb 2a 0.000 0.618 0.000
O 4c 0.160 0.743 0.934
O 4c 0.144 0.250 0.436
O 4c 0.881 0.427 0.107
O 4c 0.877 0.565 0.586
O 4c 0.360 0.484 0.792
O 4c 0.355 0.507 0.289
Si has 4 O at 1.60–1.67 Å; Sn has 6 O at 1.98–2.15 Å; Pb has 6 O at 2.05–2.25 Å.
By those neighbours, the Si polyhedra share corners with one another and form chains; no two Sn share an anion; no two Pb share an anion. All the bonds between cations and anions together form a three-dimensional network.

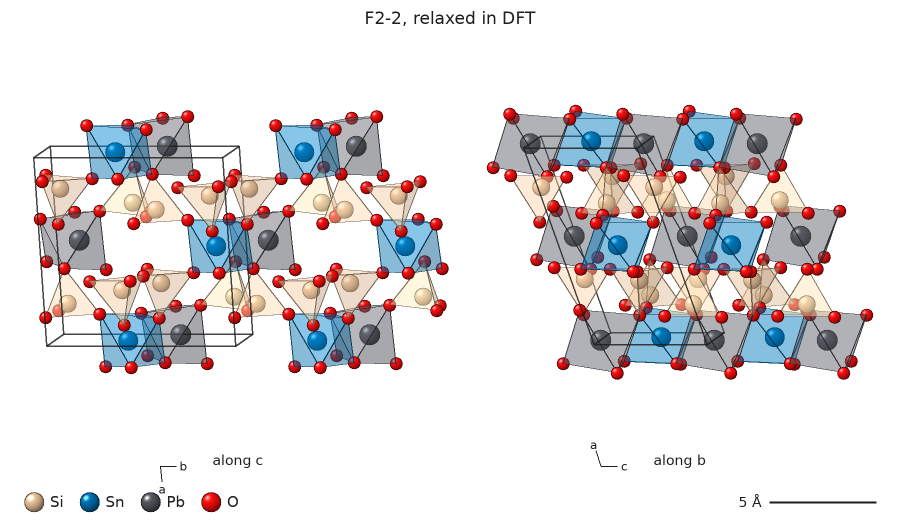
F2-2, relaxed in DFT, seen along c (left) and along b (right), with its conventional cell outlined. Polyhedra are drawn round Si, Sn and Pb.

Volume 12.29 Å³/atom. Energy +15.4 meV/atom above DFT's lowest, where the learned potential had +2.1 above its own lowest of these.
On the final k-mesh, 5×4×4, the largest force is 0.017 eV/Å.
The gap is 2.63 eV, and the smallest direct one 2.69 eV.
The valence top lies at k = (0.000, -0.250, 0.250) in the calculated cell's axes, and is 97% O p. Its inverse masses along x, y and z are 0.15, 0.29 and 0.40 per electron mass.
The conduction bottom lies at Γ, and is 41% Pb s, 33% O p, 15% O s, 4% Sn s and 3% Si s. Its inverse masses along x, y and z are 2.08, 1.75 and 1.31 per electron mass.
The relaxation and the bands in r²SCAN+rVV10 took 667 s on 16 CPU cores (Intel(R) Xeon(R) Processor).
In our DFT code, on that code's own k-mesh, r²SCAN without rVV10 gives a gap of 2.63 eV and the hybrid with 24.6% exact exchange 4.83 eV. That share is 1/ε∞, with ε∞ = 4.07 from r²SCAN's linear response for F1-1, since this one's own ε∞ wasn't calculated. Adding the shift gives 4.82 eV.
The bands nearest the valence top, in eV from it:
Γ: -1.02 -0.92 -0.90 -0.77 -0.52 -0.45 -0.12 -0.07 2.63 5.46 7.99 8.78 9.07 9.67 9.84 10.09
C: -1.04 -0.88 -0.73 -0.70 -0.35 -0.28 -0.11 0.00 3.72 6.16 7.82 8.09 8.67 8.86 9.85 9.89
C_2: -1.04 -0.88 -0.73 -0.70 -0.35 -0.28 -0.11 0.00 3.72 6.16 7.82 8.09 8.67 8.86 9.85 9.89
Y_2: -1.04 -0.88 -0.73 -0.70 -0.35 -0.29 -0.11 0.00 3.72 6.16 7.81 8.10 8.66 8.86 9.85 9.89
M_2: -0.91 -0.86 -0.79 -0.72 -0.51 -0.46 -0.43 -0.35 3.75 6.18 8.19 8.39 8.88 8.99 10.16 10.48
D: -0.89 -0.88 -0.74 -0.70 -0.46 -0.44 -0.37 -0.33 3.62 5.98 8.28 8.48 9.10 9.19 9.82 9.83
D_2: -0.89 -0.88 -0.74 -0.70 -0.46 -0.44 -0.37 -0.33 3.62 5.98 8.28 8.48 9.10 9.19 9.82 9.83
A: -0.96 -0.91 -0.69 -0.61 -0.57 -0.53 -0.34 -0.27 3.19 5.41 8.15 8.75 8.96 9.25 10.13 10.47
L_2: -0.91 -0.84 -0.72 -0.60 -0.50 -0.42 -0.37 -0.26 3.49 5.82 8.06 8.58 9.08 9.49 9.85 10.02
V_2: -0.95 -0.86 -0.75 -0.70 -0.60 -0.41 -0.10 -0.02 3.32 5.78 7.70 8.71 8.96 9.30 9.43 9.61
0.5 of the way from Γ to C: -1.04 -0.89 -0.86 -0.60 -0.56 -0.37 -0.11 0.00 3.20 5.75 7.95 8.48 9.16 9.24 9.66 9.71
0.5 of the way from C_2 to Y_2: -1.04 -0.88 -0.73 -0.70 -0.35 -0.29 -0.11 0.00 3.72 6.16 7.82 8.10 8.66 8.86 9.85 9.89
0.5 of the way from Y_2 to Γ: -1.10 -0.90 -0.80 -0.63 -0.53 -0.43 -0.11 -0.04 3.24 5.73 7.74 8.51 9.03 9.21 9.75 10.01
0.5 of the way from Γ to M_2: -1.03 -0.92 -0.82 -0.73 -0.48 -0.44 -0.28 -0.27 3.29 5.74 8.04 8.60 8.98 9.64 9.67 10.44
0.5 of the way from M_2 to D: -0.90 -0.87 -0.75 -0.73 -0.49 -0.46 -0.40 -0.36 3.72 6.12 8.21 8.42 8.93 9.04 10.09 10.19
0.5 of the way from D_2 to A: -0.94 -0.94 -0.67 -0.64 -0.48 -0.46 -0.38 -0.26 3.34 5.59 8.29 8.66 9.20 9.26 9.72 9.92
0.5 of the way from A to Γ: -0.97 -0.94 -0.79 -0.75 -0.53 -0.38 -0.34 -0.20 2.96 5.45 8.02 8.69 8.93 9.85 10.13 10.39
0.5 of the way from L_2 to Γ: -1.00 -0.84 -0.78 -0.69 -0.57 -0.41 -0.24 -0.21 3.12 5.61 8.06 8.71 8.94 9.62 9.98 10.28
0.5 of the way from Γ to V_2: -0.97 -0.91 -0.89 -0.73 -0.51 -0.45 -0.09 -0.06 2.97 5.60 7.86 8.78 9.11 9.33 9.64 9.86
The density of states per eV and atom, smeared by 0.1 eV, against the energy in eV from the valence top. An orbital's share counts only what lies in the atoms' spheres. Energies with no states are left out. Columns: total, O p, Si s, Si p, Sn s, Pb s.
-8.0: 0.30 0.14 0.06 0.01 0.01 0.02
-7.8: 0.21 0.09 0.03 0.01 0.01 0.02
-7.6: 0.19 0.08 0.02 0.01 0.01 0.03
-7.4: 0.19 0.09 0.02 0.01 0.01 0.02
-7.2: 0.35 0.17 0.04 0.02 0.03 0.02
-7.0: 0.19 0.09 0.02 0.01 0.02 0.01
-6.8: 0.12 0.06 0.01 0.01 0.01 0.01
-6.6: 0.12 0.07 0.02 0.01 0.00 0.00
-6.4: 0.14 0.07 0.02 0.01 0.00 0.00
-6.2: 0.08 0.04 0.01 0.01 0.00 0.00
-6.0: 0.17 0.10 0.01 0.02 0.00 0.00
-5.8: 0.25 0.14 0.02 0.03 0.00 0.00
-5.6: 0.25 0.15 0.01 0.03 0.00 0.00
-5.4: 0.51 0.31 0.01 0.08 0.00 0.00
-5.2: 0.51 0.30 0.01 0.07 0.00 0.00
-5.0: 0.41 0.24 0.01 0.04 0.00 0.00
-4.8: 0.42 0.24 0.01 0.04 0.00 0.00
-4.6: 0.42 0.24 0.01 0.04 0.00 0.00
-4.4: 0.58 0.34 0.01 0.05 0.00 0.00
-4.2: 0.39 0.23 0.01 0.04 0.00 0.00
-4.0: 0.26 0.15 0.00 0.02 0.00 0.00
-3.8: 0.21 0.12 0.00 0.01 0.00 0.00
-3.6: 0.45 0.27 0.00 0.03 0.00 0.00
-3.4: 0.50 0.30 0.00 0.03 0.00 0.00
-3.2: 0.55 0.33 0.00 0.03 0.00 0.00
-3.0: 0.40 0.24 0.00 0.02 0.00 0.00
-2.8: 0.43 0.26 0.00 0.01 0.00 0.00
-2.6: 0.52 0.33 0.00 0.01 0.00 0.00
-2.4: 0.63 0.40 0.00 0.01 0.00 0.00
-2.2: 0.69 0.45 0.00 0.01 0.00 0.00
-2.0: 0.61 0.41 0.00 0.01 0.00 0.00
-1.8: 0.77 0.52 0.00 0.01 0.00 0.00
-1.6: 1.01 0.70 0.00 0.01 0.00 0.00
-1.4: 0.96 0.68 0.00 0.01 0.00 0.00
-1.2: 0.80 0.57 0.00 0.01 0.00 0.00
-1.0: 1.10 0.79 0.00 0.01 0.00 0.00
-0.8: 1.02 0.75 0.00 0.01 0.00 0.00
-0.6: 0.88 0.65 0.00 0.01 0.00 0.00
-0.4: 0.92 0.69 0.00 0.00 0.00 0.00
-0.2: 0.62 0.48 0.00 0.00 0.00 0.00
0.0: 0.25 0.20 0.00 0.00 0.00 0.00
0.2: 0.01 0.01 0.00 0.00 0.00 0.00
2.6: 0.01 0.00 0.00 0.00 0.00 0.00
2.8: 0.02 0.01 0.00 0.00 0.00 0.01
3.0: 0.06 0.02 0.00 0.00 0.00 0.02
3.2: 0.13 0.05 0.00 0.00 0.00 0.05
3.4: 0.19 0.08 0.00 0.00 0.00 0.08
3.6: 0.13 0.06 0.00 0.00 0.00 0.06
3.8: 0.03 0.02 0.00 0.00 0.00 0.01
5.4: 0.04 0.01 0.00 0.00 0.01 0.00
5.6: 0.16 0.04 0.00 0.00 0.04 0.01
5.8: 0.20 0.06 0.00 0.01 0.05 0.00
6.0: 0.12 0.04 0.00 0.00 0.03 0.00
6.2: 0.03 0.01 0.00 0.00 0.01 0.00
7.6: 0.02 0.00 0.00 0.00 0.00 0.00
7.8: 0.12 0.02 0.00 0.00 0.00 0.00
8.0: 0.25 0.03 0.01 0.01 0.00 0.00
8.2: 0.19 0.03 0.00 0.00 0.00 0.00
8.4: 0.15 0.02 0.00 0.00 0.00 0.00
8.6: 0.27 0.04 0.01 0.01 0.00 0.00
8.8: 0.25 0.03 0.01 0.01 0.00 0.00
9.0: 0.35 0.04 0.02 0.02 0.00 0.00
9.2: 0.26 0.03 0.01 0.01 0.00 0.00
9.4: 0.25 0.03 0.01 0.01 0.00 0.00
9.6: 0.30 0.04 0.02 0.02 0.00 0.00
9.8: 0.39 0.05 0.02 0.03 0.00 0.00
10.0: 0.29 0.04 0.02 0.02 0.00 0.00
10.2: 0.24 0.03 0.01 0.02 0.00 0.00
10.4: 0.33 0.05 0.01 0.03 0.00 0.00
10.6: 0.48 0.07 0.01 0.04 0.00 0.00
10.8: 0.44 0.06 0.01 0.04 0.00 0.00
11.0: 0.39 0.06 0.01 0.04 0.00 0.00
11.2: 0.51 0.07 0.01 0.05 0.00 0.00
11.4: 0.48 0.08 0.01 0.05 0.00 0.00
11.6: 0.57 0.10 0.01 0.06 0.00 0.00
11.8: 0.57 0.10 0.01 0.06 0.00 0.00
12.0: 0.55 0.09 0.01 0.05 0.00 0.00
12.2: 0.61 0.11 0.01 0.05 0.00 0.00
12.4: 0.69 0.13 0.02 0.06 0.00 0.00
12.6: 0.64 0.12 0.02 0.05 0.00 0.00
12.8: 0.61 0.12 0.02 0.06 0.00 0.00
13.0: 0.35 0.07 0.01 0.04 0.00 0.00
13.2: 0.17 0.03 0.01 0.01 0.00 0.00

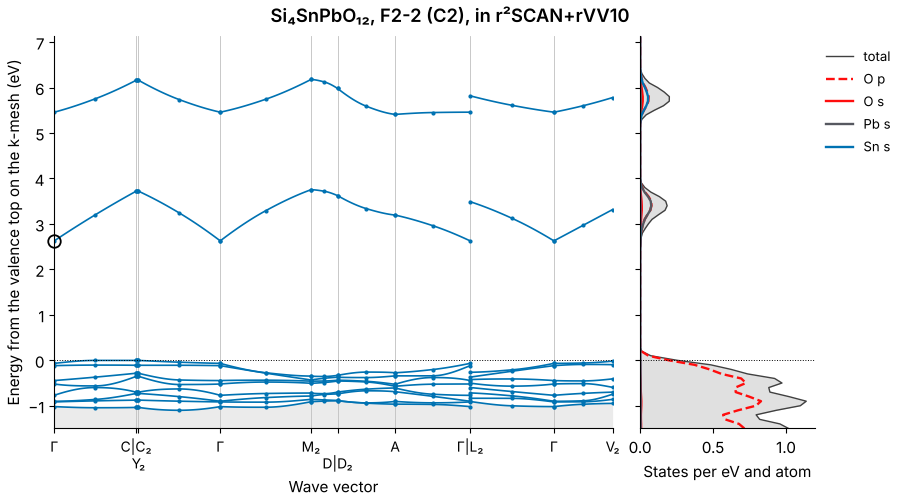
Bands and density of states of F2-2, in its cell of 18 atoms. The gap is 2.63 eV and indirect. The valence top lies at k = (0.00, -0.25, 0.25) in the calculated cell's axes with most weight on O p, and the conduction bottom at Γ with most on Pb s. Dots are calculated levels and lines join them in order of energy; only 16 bands round the valence top were kept, and any others lie in the grey areas. A ring marks the conduction bottom.
